# Growing a film: the amorphous limit and substrates: Nb2V6SnO21, polymorph S2389

The nominal charges in Nb2V6SnO21 are Nb +5, V +5, Sn +2 and O -2.

Five copies of S1, of 120 atoms each, were melted in the learned potential at 3200 K, which is superheated and no melting point, and held there for 8 ps. Each liquid was relaxed as it stood, and also cooled from 2400 to 640 K at 55 K/ps and then relaxed.

To melt it, the crystal was expanded and heated in steps. The slowest element's mean square displacement in each step, as the median of the five, and then in each held liquid over its second half:
```
1200 K  0.71 Å²
1600 K  1.08 Å²
2000 K  1.44 Å²
2500 K  4.47 Å²
3200 K  8.53 Å²
in the liquids: 8.8 9.6 16.8 12.1 14.2 Å²
```

Energies in meV/atom at 0 K. Strongest Bragg peak (S1 has 0.86; above 0.5 not counted as a glass). Share of the nominal anions bonded to another one.
```
melt  quench   E - E(S1)  V/V(S1)  Bragg peak  paired anions
   1  at once     +132.8     1.24        0.13           0.00
   2  at once     +134.8     1.34        0.22           0.00
   3  at once     +142.1     1.18        0.11           0.00
   4  at once     +113.3     1.33        0.12           0.00
   5  at once     +152.8     1.31        0.16           0.02
   1  cooled      +102.8     1.39        0.17           0.00
   2  cooled       +91.8     1.42        0.20           0.00
   3  cooled       +94.0     1.36        0.12           0.00
   4  cooled       +94.7     1.35        0.14           0.00
   5  cooled      +106.8     1.37        0.15           0.00
at once: 5 glasses, lowest +113.3, mean +135.2, standard deviation 14.5
cooled: 5 glasses, lowest +91.8, mean +98.0, standard deviation 6.4
```

The samples are small and were cooled in picoseconds, so a real amorphous film would lie lower, and the limit is an upper bound. The standard deviation is between melts, and leaves out the error of the potential. Only lattices were compared, with nothing calculated of the interface or of reactions at it. Matches in large cells often arise by chance.

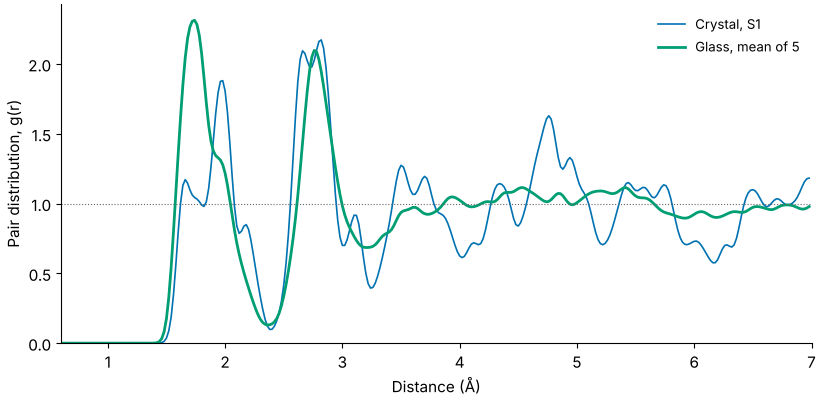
The pair distribution of all atoms in S1 and in the cooled glasses, broadened by 0.05 Å.

Each close polymorph's matches follow. Planes are indexed in the conventional cell on the first line, and a positive strain stretches the film.

```
S2389: P1, a b c 9.354 9.659 10.504, angles 87.0 67.6 68.3, from DFT
substrate  face        film plane  cells, film:substrate  area (Å²)  film's strains (%)
GaP        (1 1 0)     (0 0 1)                       1:4       83.7  +2.54 -2.81
Si         (1 1 0)     (0 0 1)                       1:4       83.5  +2.45 -2.89
BaF2       (1 1 0)     (1 1 0)                       1:4      107.5  +2.81 -2.69
substrates that match: 3 of 29
```

```
F1: P-1, a b c 7.241 8.815 10.813, angles 75.1 78.6 80.0, from DFT, at this ordering's positions with shared sites taken as one
substrate  face        film plane  cells, film:substrate  area (Å²)  film's strains (%)
TiO2       (1 1 0)     (0 1 0)                       1:4       76.5  +1.47 -1.77
MgO        (1 1 1)     (1 0 0)                      1:12       91.1  +0.94 -2.03
LiF        (0 0 1)     (1 0 1)                      1:13      102.8  +2.95 -2.90
substrates that match: 3 of 29
```

```
F2: P-1, a b c 9.388 9.785 10.434, angles 72.0 86.0 69.5, from DFT, at this ordering's positions with shared sites taken as one
substrate  face        film plane  cells, film:substrate  area (Å²)  film's strains (%)
SrTiO3     (1 1 0)     (0 0 1)                       1:4       85.9  +2.34 -2.45
SiC        (0 0 0 1)   (1 1 0)                      1:14      114.6  +2.76 +0.09
substrates that match: 2 of 29
```

Those substrates' conventional cells, in Å, as relaxed in r²SCAN+rVV10:
```
GaP      F-43m     5.439 5.439 5.439
Si       Fd-3m     5.434 5.434 5.434
BaF2     Fm-3m     6.166 6.166 6.166
TiO2     P4_2/mnm  4.583 4.583 2.951
MgO      Fm-3m     4.187 4.187 4.187
LiF      Fm-3m     3.977 3.977 3.977
SrTiO3   Pm-3m     3.897 3.897 3.897
SiC      P6_3mc    3.074 3.074 10.063
```
